# Powder patterns and thermal motion: MgTiH2N, polymorph S1

DFT here is VASP in r²SCAN+rVV10.

The nominal charges in MgTiH2N are Mg +2, Ti +3, H -1 and N -3.

The phonons here are calculated in the learned interatomic potential that was used for the structure search.

A powder pattern is how a laboratory would recognise the phase. The lines' places follow from the cell by Bragg's law, λ = 2d sin θ, and their strengths from the structure factor F = Σ f·exp(−2π² g·U·g)·exp(2πi g·r), summed over the atoms. Here g is the reciprocal vector of length 1/d, r an atom's place, U its tensor of mean square displacements, and f its scattering strength. For X-rays f starts at the atomic number and falls with sin θ/λ, and for neutrons it's a fixed length, which doesn't grow with the atomic number. Both come from standard tables for neutral, natural atoms. The wavelength is set to λ = 1.5406 Å (copper Kα₁) throughout.

Polymorph S1's values are those of ordering S1 (Cc, 60 atoms) alone. It stands for 100% of the weight at 300 K, which is its own and that of any other orderings that weren't calculated and are assigned to it. It is periodic, so disorder among the sites isn't included.

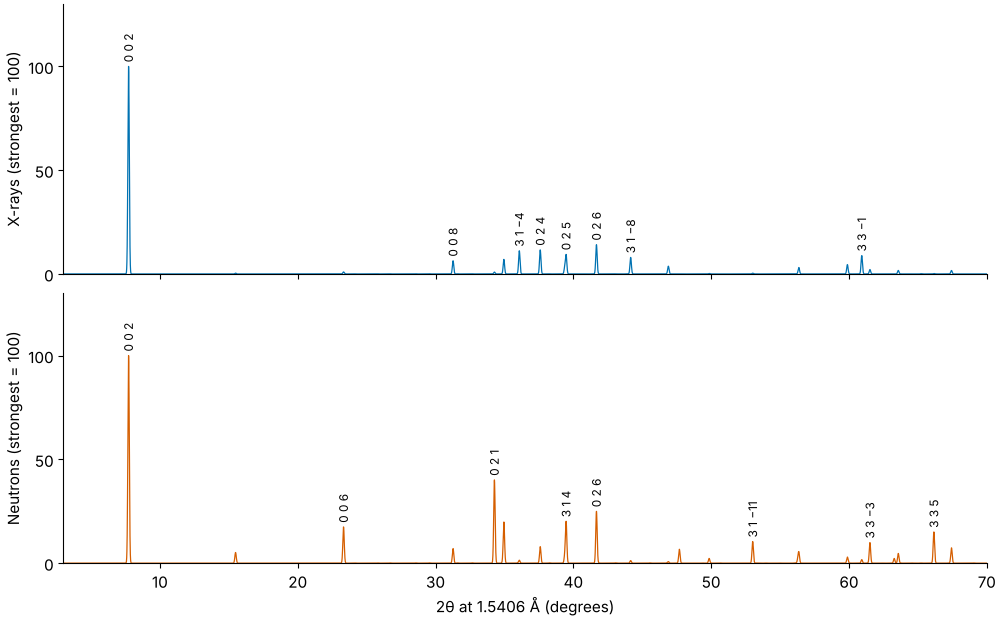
The calculated powder pattern of S1, for X-rays (top) and neutrons (bottom). Lines are given a full width of 0.12°, and some strong peaks are labelled, in the conventional cell of S1, by the reflection that adds the most at their top.

## Polymorph S1

DFT's static cell, in Cc, has a = 9.059, b = 5.231 and c = 22.662 Å, with α = 90.0°, β = 97.7° and γ = 90.0°. The thermal strain comes from the learned potential's phonons in twelve strained cells. To first order it is the elastic compliance times Σ E·γ/V, where E is a mode's energy with its zero-point part, γ its Grüneisen tensor and V the volume. At 300 K that gives 0.62%, 0.62% and 1.78% along a, b and c. The cell then has a = 9.116, b = 5.263 and c = 23.065 Å, with α = 90.0°, β = 97.6° and γ = 90.0°, which is 3.1% larger in volume. The fractional coordinates are left as DFT's.

### Thermal motion

An atom of mass m has U = Σ E·e·e*/(m·ω²), averaged over the mesh's wave vectors and summed over the branches, where E is a mode's energy with its zero-point part and e the atom's part of its eigenvector. These come from the learned potential's harmonic phonons, on a mesh of 12×12×2. A finite mesh misses a little of the longest waves' motion. At 300 K the distinct sites have the following, in Å², with B = 8π²U for the mean.

| Element and Wyckoff letter | x | y | z | Least U | Middle | Greatest | Mean U | B |
| --- | --- | --- | --- | --- | --- | --- | --- | --- |
| H a | 0.6255 | 0.0784 | 0.6514 | 0.0140 | 0.0151 | 0.0191 | 0.0160 | 1.27 |
| H a | 0.8617 | 0.9165 | 0.8600 | 0.0189 | 0.0189 | 0.0192 | 0.0190 | 1.50 |
| H a | 0.6422 | 0.7269 | 0.7013 | 0.0148 | 0.0183 | 0.0223 | 0.0185 | 1.46 |
| H a | 0.6666 | 0.0633 | 0.7745 | 0.0185 | 0.0187 | 0.0213 | 0.0195 | 1.54 |
| H a | 0.5284 | 0.0833 | 0.3600 | 0.0189 | 0.0189 | 0.0192 | 0.0190 | 1.50 |
| H a | 0.2946 | 0.0858 | 0.6513 | 0.0140 | 0.0151 | 0.0191 | 0.0160 | 1.27 |
| H a | 0.2973 | 0.7617 | 0.7013 | 0.0148 | 0.0183 | 0.0223 | 0.0185 | 1.46 |
| H a | 0.3433 | 0.0934 | 0.7745 | 0.0185 | 0.0187 | 0.0213 | 0.0195 | 1.54 |
| H a | 0.1933 | 0.0834 | 0.3548 | 0.0198 | 0.0206 | 0.0207 | 0.0203 | 1.61 |
| H a | 0.4564 | 0.5858 | 0.6514 | 0.0140 | 0.0151 | 0.0191 | 0.0160 | 1.27 |
| H a | 0.4870 | 0.2615 | 0.7013 | 0.0148 | 0.0183 | 0.0223 | 0.0185 | 1.46 |
| H a | 0.4899 | 0.5934 | 0.7746 | 0.0185 | 0.0187 | 0.0213 | 0.0195 | 1.54 |
| N a | 0.3941 | 0.7508 | 0.9598 | 0.0036 | 0.0037 | 0.0046 | 0.0040 | 0.31 |
| N a | 0.7632 | 0.9169 | 0.5644 | 0.0033 | 0.0034 | 0.0042 | 0.0036 | 0.29 |
| N a | 0.5625 | 0.7491 | 0.4598 | 0.0036 | 0.0037 | 0.0046 | 0.0040 | 0.32 |
| N a | 0.4300 | 0.0834 | 0.0644 | 0.0033 | 0.0034 | 0.0042 | 0.0036 | 0.29 |
| N a | 0.7283 | 0.2518 | 0.4598 | 0.0037 | 0.0037 | 0.0046 | 0.0040 | 0.32 |
| N a | 0.0964 | 0.0834 | 0.0646 | 0.0033 | 0.0033 | 0.0042 | 0.0036 | 0.29 |
| Mg a | 0.8197 | 0.9167 | 0.7338 | 0.0060 | 0.0060 | 0.0176 | 0.0099 | 0.78 |
| Mg a | 0.7094 | 0.0792 | 0.9032 | 0.0048 | 0.0051 | 0.0064 | 0.0054 | 0.43 |
| Mg a | 0.4864 | 0.0833 | 0.2338 | 0.0060 | 0.0060 | 0.0176 | 0.0099 | 0.78 |
| Mg a | 0.3781 | 0.0853 | 0.9032 | 0.0048 | 0.0050 | 0.0064 | 0.0054 | 0.43 |
| Mg a | 0.1610 | 0.0833 | 0.2578 | 0.0066 | 0.0066 | 0.0500 | 0.0211 | 1.66 |
| Mg a | 0.5406 | 0.5854 | 0.9030 | 0.0049 | 0.0051 | 0.0064 | 0.0055 | 0.43 |
| Ti a | 0.5792 | 0.9156 | 0.0124 | 0.0032 | 0.0032 | 0.0044 | 0.0036 | 0.28 |
| Ti a | 0.6146 | 0.7489 | 0.6184 | 0.0029 | 0.0029 | 0.0036 | 0.0031 | 0.25 |
| Ti a | 0.2451 | 0.9172 | 0.0118 | 0.0032 | 0.0032 | 0.0045 | 0.0036 | 0.29 |
| Ti a | 0.2806 | 0.7507 | 0.6184 | 0.0029 | 0.0029 | 0.0036 | 0.0031 | 0.25 |
| Ti a | 0.9130 | 0.9172 | 0.0124 | 0.0032 | 0.0032 | 0.0044 | 0.0036 | 0.28 |
| Ti a | 0.4483 | 0.2505 | 0.6184 | 0.0029 | 0.0029 | 0.0036 | 0.0031 | 0.25 |

| T (K) | Mean U of H | Mean U of N | Mean U of Mg | Mean U of Ti |
| --- | --- | --- | --- | --- |
| 0 | 0.0161 | 0.0024 | 0.0033 | 0.0014 |
| 100 | 0.0165 | 0.0027 | 0.0044 | 0.0017 |
| 200 | 0.0173 | 0.0031 | 0.0068 | 0.0025 |
| 300 | 0.0184 | 0.0038 | 0.0095 | 0.0034 |
| 400 | 0.0198 | 0.0046 | 0.0124 | 0.0043 |
| 600 | 0.0236 | 0.0064 | 0.0183 | 0.0063 |
| 900 | 0.0307 | 0.0092 | 0.0272 | 0.0094 |

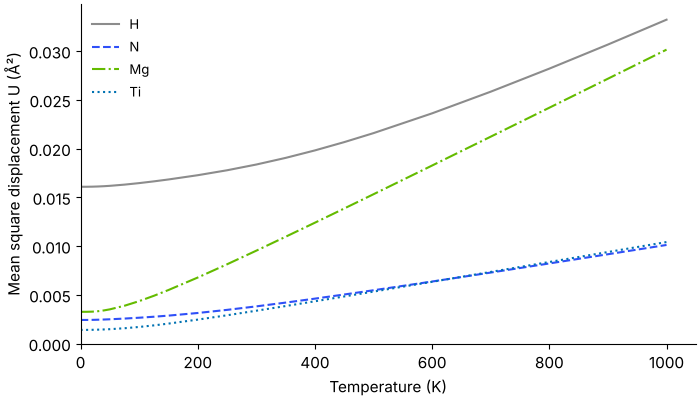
The harmonic mean square displacement along one direction in S1, averaged over directions and over each element's atoms. What remains at 0 K is zero-point motion.

### The strongest X-ray line, worked through

For 0 0 2, d = 11.4321 Å, so 2θ = 7.73° and sin θ/λ = 0.0437 per Å. Each element's sum is over its atoms in the calculated cell of 60, and holds their phases and thermal factors.

| Element | f (electrons) | Sum, real part | Imaginary part |
| --- | --- | --- | --- |
| H | 0.97 | −13.793 | 1.434 |
| N | 6.83 | 9.381 | 1.443 |
| Mg | 11.62 | −3.810 | −5.014 |
| Ti | 21.35 | 6.423 | 6.892 |

Adding f times each sum gives |F| = 175.0 electrons. The line's strength is |F|² times the number of equivalent reflections, 2, times the Lorentz and polarisation factor (1 + cos²2θ)/(sin²θ·cos θ) = 437.5. Neutrons have the same form without the factor 1 + cos²2θ.

### Lines

From 2θ = 3.1° to 70°, 56 distinct reflections reach 1% of the strongest for X-rays or for neutrons. Reflections that overlap are listed apart.

| h k l | d (Å) | 2θ (°) | Equivalents | X-ray F (electrons) | X-ray strength (strongest = 100) | Neutron F (fm) | Neutron strength (strongest = 100) |
| --- | --- | --- | --- | --- | --- | --- | --- |
| 0 0 2 | 11.4321 | 7.73 | 2 | 175.0 | 100.0 | 105.7 | 100.0 |
| 0 0 4 | 5.7160 | 15.49 | 2 | 22.5 | 0.4 | 47.7 | 5.1 |
| 0 0 6 | 3.8107 | 23.32 | 2 | 53.0 | 1.0 | 131.2 | 17.4 |
| 0 0 8 | 2.8580 | 31.27 | 2 | 185.7 | 6.4 | 110.2 | 7.0 |
| 0 2 1 | 2.6145 | 34.27 | 4 | 31.6 | 0.3 | 117.0 | 13.4 |
| 3 1 0 | 2.6143 | 34.27 | 4 | 31.7 | 0.3 | 116.9 | 13.4 |
| 3 1 −2 | 2.6143 | 34.27 | 4 | 31.6 | 0.3 | 117.0 | 13.4 |
| 0 2 2 | 2.5647 | 34.96 | 4 | 89.9 | 2.3 | 83.7 | 6.6 |
| 3 1 1 | 2.5645 | 34.96 | 4 | 89.9 | 2.3 | 83.8 | 6.6 |
| 3 1 −3 | 2.5645 | 34.96 | 4 | 89.9 | 2.3 | 83.8 | 6.6 |
| 0 2 3 | 2.4876 | 36.08 | 4 | 117.2 | 3.7 | 23.0 | 0.5 |
| 3 1 2 | 2.4875 | 36.08 | 4 | 117.2 | 3.7 | 23.0 | 0.5 |
| 3 1 −4 | 2.4875 | 36.08 | 4 | 117.3 | 3.7 | 23.0 | 0.5 |
| 0 2 4 | 2.3905 | 37.60 | 4 | 125.1 | 3.9 | 56.7 | 2.7 |
| 3 1 3 | 2.3904 | 37.60 | 4 | 125.1 | 3.9 | 56.7 | 2.6 |
| 3 1 −5 | 2.3904 | 37.60 | 4 | 125.1 | 3.9 | 56.7 | 2.6 |
| 0 0 10 | 2.2864 | 39.38 | 2 | 161.9 | 2.9 | 92.0 | 3.2 |
| 0 2 5 | 2.2810 | 39.47 | 4 | 115.5 | 3.0 | 92.9 | 6.5 |
| 3 1 4 | 2.2809 | 39.48 | 4 | 115.6 | 3.0 | 92.9 | 6.5 |
| 3 1 −6 | 2.2808 | 39.48 | 4 | 115.5 | 3.0 | 92.9 | 6.5 |
| 0 2 6 | 2.1655 | 41.67 | 4 | 154.6 | 4.7 | 110.2 | 8.3 |
| 3 1 5 | 2.1654 | 41.68 | 4 | 154.5 | 4.7 | 110.1 | 8.3 |
| 3 1 −7 | 2.1654 | 41.68 | 4 | 154.6 | 4.7 | 110.1 | 8.3 |
| 0 2 7 | 2.0493 | 44.16 | 4 | 124.0 | 2.7 | 25.8 | 0.4 |
| 3 1 6 | 2.0493 | 44.16 | 4 | 124.0 | 2.7 | 25.8 | 0.4 |
| 3 1 −8 | 2.0492 | 44.16 | 4 | 124.1 | 2.7 | 25.8 | 0.4 |
| 0 2 8 | 1.9360 | 46.89 | 4 | 90.9 | 1.2 | 20.8 | 0.2 |
| 3 1 7 | 1.9359 | 46.89 | 4 | 90.9 | 1.2 | 20.7 | 0.2 |
| 3 1 −9 | 1.9359 | 46.89 | 4 | 90.9 | 1.2 | 20.8 | 0.2 |
| 0 0 12 | 1.9053 | 47.69 | 2 | 26.4 | 0.1 | 156.9 | 6.7 |
| 0 2 10 | 1.7260 | 53.01 | 4 | 32.0 | 0.1 | 87.3 | 3.5 |
| 3 1 9 | 1.7260 | 53.01 | 4 | 32.0 | 0.1 | 87.3 | 3.5 |
| 3 1 −11 | 1.7259 | 53.01 | 4 | 31.9 | 0.1 | 87.3 | 3.5 |
| 0 0 14 | 1.6332 | 56.28 | 2 | 44.2 | 0.1 | 83.9 | 1.5 |
| 0 2 11 | 1.6312 | 56.36 | 4 | 101.6 | 1.0 | 64.0 | 1.7 |
| 3 1 10 | 1.6311 | 56.36 | 4 | 101.6 | 1.0 | 64.0 | 1.7 |
| 3 1 −12 | 1.6311 | 56.36 | 4 | 101.6 | 1.0 | 64.0 | 1.7 |
| 0 2 12 | 1.5433 | 59.88 | 4 | 131.6 | 1.5 | 51.2 | 1.0 |
| 3 1 11 | 1.5433 | 59.88 | 4 | 131.6 | 1.5 | 51.2 | 1.0 |
| 3 1 −13 | 1.5433 | 59.88 | 4 | 131.6 | 1.5 | 51.1 | 1.0 |
| 3 3 −1 | 1.5194 | 60.93 | 4 | 266.3 | 5.9 | 55.6 | 1.1 |
| 6 0 −2 | 1.5193 | 60.93 | 2 | 266.3 | 3.0 | 55.6 | 0.6 |
| 3 3 1 | 1.5062 | 61.52 | 4 | 92.6 | 0.7 | 95.5 | 3.3 |
| 3 3 −3 | 1.5062 | 61.52 | 4 | 92.7 | 0.7 | 95.5 | 3.3 |
| 6 0 0 | 1.5061 | 61.52 | 2 | 92.6 | 0.3 | 95.5 | 1.6 |
| 6 0 −4 | 1.5061 | 61.52 | 2 | 92.8 | 0.4 | 95.5 | 1.6 |
| 0 2 13 | 1.4623 | 63.58 | 4 | 86.1 | 0.6 | 67.3 | 1.6 |
| 3 1 12 | 1.4623 | 63.58 | 4 | 86.1 | 0.6 | 67.3 | 1.6 |
| 3 1 −14 | 1.4623 | 63.58 | 4 | 86.2 | 0.6 | 67.3 | 1.6 |
| 3 3 5 | 1.4114 | 66.16 | 4 | 32.8 | 0.1 | 124.3 | 5.0 |
| 3 3 −7 | 1.4113 | 66.16 | 4 | 32.8 | 0.1 | 124.2 | 5.0 |
| 6 0 4 | 1.4113 | 66.16 | 2 | 32.8 | 0.0 | 124.3 | 2.5 |
| 6 0 −8 | 1.4113 | 66.16 | 2 | 32.8 | 0.0 | 124.2 | 2.5 |
| 0 2 14 | 1.3877 | 67.44 | 4 | 91.3 | 0.6 | 88.2 | 2.5 |
| 3 1 13 | 1.3877 | 67.44 | 4 | 91.3 | 0.6 | 88.1 | 2.5 |
| 3 1 −15 | 1.3876 | 67.44 | 4 | 91.4 | 0.6 | 88.1 | 2.5 |

## Limits

As a test, six supercells were drawn from the harmonic phonons' own distribution of displacements, with zero-point motion. This is the rms force that the harmonic constants miss in them, as a share of the whole, at the first of 100, 300 and 600 K where it passes 40%. The test's supercell is smaller than the phonons', and has harmonic constants of its own. A large share need not shift an element's mean frequency much.

| T (K) | All atoms of S1 | H | N | Mg | Ti |
| --- | --- | --- | --- | --- | --- |
| 300 | 34% | 39% | 18% | 43% | 32% |

Texture, absorption, anomalous scattering and diffuse scattering are left out. Each ordering is periodic, so lines that come only from its order would be weaker, broader or absent in a disordered sample. For Mg in S1 43% of the rms force isn't harmonic at 300 K, so that element's motion is rough from there. No separate long-range electric term is added to the phonons, so the splitting of longitudinal from transverse optical modes is missing at Γ and rough near it. Ordinary hydrogen gives neutrons a large incoherent background, and the deuteride's strengths would differ.
